# The statistical mechanics of K3TaNbRuO9

The nominal charges in K3TaNbRuO9 are K +1, Ta +5, Nb +5, Ru +5 and O -2. This works out the orderings within each of its polymorphs, which polymorph is lowest at each temperature, and whether it would split into other compounds. These energies come from a learned interatomic potential, not from DFT, and are for static structures at zero pressure. Heights are in meV per atom above the lowest state that the search found. A structure is given by its space group, its conventional cell in Å and degrees, and one atom of each site, with its Wyckoff position and fractional coordinates. Wave vectors and meshes refer to the primitive cell that was calculated, which isn't always the one printed. An atom's neighbours are those within 1.2 times the distance of its nearest, with each distance scaled by the two atoms' covalent radii, and any within the sum of those radii.

## Exchanges

The energy in eV to exchange two atoms and relax, from the cheapest to the dearest exchange tried:
In S1, in a cell of 60 atoms: K with Nb, 3.92 to 7.05; K with Ru, 2.72 to 6.72; K with Ta, 4.40 to 8.47; Nb with Ru, 0.04 to 0.27; Nb with Ta, 0.04 to 0.12; Ru with Ta, 0.06 to 0.14.
In S1196, in a cell of 60 atoms: K with Nb, 4.08 to 7.02; K with Ru, 3.24 to 6.68; K with Ta, 5.21 to 7.34; Nb with Ru, 0.08 to 0.23; Nb with Ta, 0.00 to 0.12; Ru with Ta, 0.14 to 0.29.
In S1258, in a cell of 30 atoms: K with Nb, 2.95 to 5.22; K with Ru, 5.19 to 8.01; K with Ta, 3.92 to 6.00; Nb with Ru, 0.29 to 0.53; Nb with Ta, 0.06 to 0.07; Ru with Ta, 0.68 to 0.83.

## Framework F1

Framework F1 was taken from state S1. In its cell of 45 atoms, Nb, Ru and Ta share sites, which gives 1680 arrangements. With the shared sites taken as alike it has space group Pm-3m, and 54 symmetry operations map the cell on itself. Symmetry leaves 32 distinct ones, and all were relaxed.

At 300 K, kT = 0.02585 eV. For F1, the 10 largest terms g exp(−ΔE/kT), with ΔE in eV for the cell of 45 atoms above its lowest ordering, and g the number of arrangements that an ordering stands for:
54 × exp(−0.0000/0.02585) = 54
54 × exp(−0.0195/0.02585) = 25.41
54 × exp(−0.0238/0.02585) = 21.54
54 × exp(−0.0286/0.02585) = 17.88
54 × exp(−0.0393/0.02585) = 11.82
54 × exp(−0.0405/0.02585) = 11.25
54 × exp(−0.0460/0.02585) = 9.1
54 × exp(−0.0473/0.02585) = 8.682
54 × exp(−0.0485/0.02585) = 8.269
54 × exp(−0.0540/0.02585) = 6.699
The other 22 orderings add 39.6.
Z = 214.3, so F = −kT ln Z = -0.1388 eV for the cell, or -3.08 meV/atom. The mean ΔE is 0.0323 eV, so S = ln Z + ⟨ΔE⟩/kT = 5.367 + 1.251 = 6.618 k for the cell, against ln 1680 = 7.426 k for a random arrangement.

At 900 K, kT = 0.07756 eV. For F1, the 10 largest terms g exp(−ΔE/kT), with ΔE in eV for the cell of 45 atoms above its lowest ordering, and g the number of arrangements that an ordering stands for:
54 × exp(−0.0000/0.07756) = 54
54 × exp(−0.0195/0.07756) = 42
54 × exp(−0.0238/0.07756) = 39.75
54 × exp(−0.0286/0.07756) = 37.36
54 × exp(−0.0393/0.07756) = 32.54
54 × exp(−0.0405/0.07756) = 32.01
54 × exp(−0.0460/0.07756) = 29.83
54 × exp(−0.0473/0.07756) = 29.36
54 × exp(−0.0485/0.07756) = 28.89
54 × exp(−0.0540/0.07756) = 26.93
The other 22 orderings add 318.8.
Z = 671.4, so F = −kT ln Z = -0.5048 eV for the cell, or -11.22 meV/atom. The mean ΔE is 0.0598 eV, so S = ln Z + ⟨ΔE⟩/kT = 6.509 + 0.771 = 7.281 k for the cell, against ln 1680 = 7.426 k for a random arrangement.

The lowest ordering of F1:
P1; a 8.806, b 8.826, c 8.835, α 66.4, β 66.3, γ 66.5
K 0.004 0.996 0.999
K 0.450 0.108 0.778
K 0.893 0.219 0.556
K 0.337 0.330 0.333
K 0.783 0.442 0.111
K 0.227 0.553 0.889
K 0.670 0.662 0.666
K 0.116 0.775 0.445
K 0.560 0.886 0.222
Ta 0.392 0.718 0.051
Ta 0.173 0.163 0.165
Ta 0.060 0.381 0.719
Nb 0.839 0.830 0.827
Nb 0.726 0.048 0.380
Nb 0.507 0.494 0.495
Ru 0.283 0.940 0.610
Ru 0.615 0.275 0.941
Ru 0.949 0.606 0.276
O 0.281 0.942 0.114
O 0.338 0.832 0.833
O 0.169 0.663 0.170
O 0.724 0.059 0.894
O 0.781 0.942 0.616
O 0.615 0.776 0.949
O 0.172 0.163 0.668
O 0.227 0.052 0.395
O 0.061 0.888 0.725
O 0.614 0.277 0.448
O 0.670 0.165 0.168
O 0.503 0.998 0.503
O 0.058 0.390 0.226
O 0.115 0.276 0.948
O 0.948 0.109 0.282
O 0.505 0.496 0.002
O 0.560 0.386 0.730
O 0.394 0.221 0.058
O 0.948 0.610 0.782
O 0.004 0.498 0.501
O 0.835 0.331 0.837
O 0.391 0.726 0.560
O 0.448 0.609 0.282
O 0.282 0.444 0.615
O 0.838 0.829 0.336
O 0.894 0.718 0.065
O 0.728 0.554 0.392
K has 12 O at 2.74–2.86 Å; Ta has 6 O at 1.93–2.06 Å; Nb has 6 O at 1.89–2.10 Å; Ru has 6 O at 1.88–2.01 Å.
Volume 12.28 Å³/atom. Energy +2.1 meV/atom.

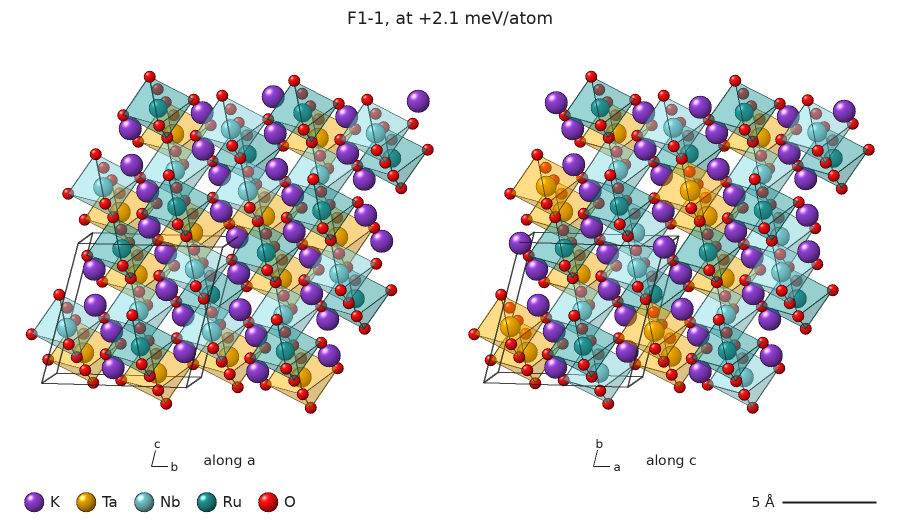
F1-1, at +2.1 meV/atom, seen along a (left) and along c (right), with its conventional cell outlined. Polyhedra are drawn round Ta, Nb and Ru, and the bonds of K are left out.

The special quasirandom structure of F1, relaxed:
P1; a 8.806, b 8.808, c 8.818, α 66.4, β 66.4, γ 66.5
K 0.005 0.998 0.001
K 0.447 0.109 0.781
K 0.893 0.221 0.555
K 0.337 0.333 0.331
K 0.782 0.443 0.111
K 0.226 0.553 0.892
K 0.668 0.664 0.670
K 0.116 0.778 0.442
K 0.558 0.888 0.220
Ta 0.278 0.944 0.613
Ta 0.055 0.386 0.729
Ta 0.501 0.501 0.501
Nb 0.830 0.835 0.834
Nb 0.723 0.060 0.385
Nb 0.948 0.612 0.279
Ru 0.392 0.720 0.056
Ru 0.175 0.162 0.166
Ru 0.609 0.280 0.946
O 0.286 0.936 0.110
O 0.339 0.831 0.834
O 0.175 0.661 0.165
O 0.722 0.060 0.891
O 0.784 0.944 0.610
O 0.614 0.777 0.945
O 0.171 0.165 0.667
O 0.230 0.051 0.389
O 0.059 0.887 0.724
O 0.619 0.275 0.443
O 0.672 0.166 0.165
O 0.509 0.998 0.498
O 0.068 0.375 0.219
O 0.116 0.273 0.945
O 0.960 0.107 0.273
O 0.502 0.500 0.001
O 0.558 0.387 0.723
O 0.395 0.219 0.055
O 0.946 0.611 0.778
O 0.005 0.494 0.500
O 0.830 0.332 0.837
O 0.396 0.720 0.555
O 0.449 0.608 0.277
O 0.280 0.442 0.612
O 0.843 0.828 0.332
O 0.895 0.718 0.055
O 0.730 0.551 0.387
K has 12 O at 2.74–2.83 Å; Ta has 6 O at 1.94–2.04 Å; Nb has 6 O at 1.91–2.10 Å; Ru has 6 O at 1.89–2.01 Å.
Volume 12.24 Å³/atom. Energy +5.3 meV/atom.

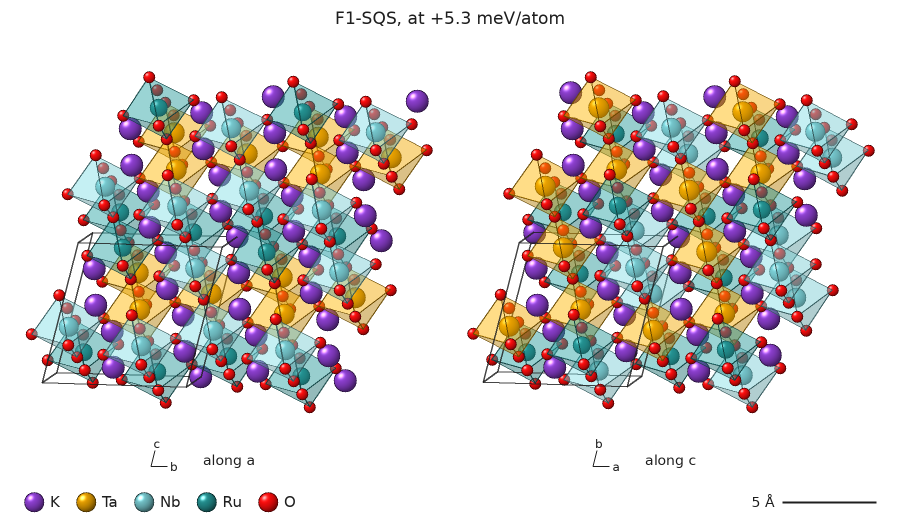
F1-SQS, at +5.3 meV/atom, seen along a (left) and along c (right), with its conventional cell outlined. Polyhedra are drawn round Ta, Nb and Ru, and the bonds of K are left out.

## Framework F2

Framework F2 was taken from state S1196. In its cell of 60 atoms, Nb, Ru and Ta share sites, which gives 34650 arrangements. With the shared sites taken as alike it has space group C2/m, and 6 symmetry operations map the cell on itself. 1211 distinct ones were relaxed. A lattice cluster expansion proposed most of them, by importance sampling, but every energy is the potential's own.

At 300 K, kT = 0.02585 eV. For F2, the 10 largest terms g exp(−ΔE/kT), with ΔE in eV for the cell of 60 atoms above its lowest ordering, and g the number of arrangements that an ordering stands for:
6 × exp(−0.0000/0.02585) = 6
6 × exp(−0.0050/0.02585) = 4.949
6 × exp(−0.0175/0.02585) = 3.054
6 × exp(−0.0176/0.02585) = 3.04
6 × exp(−0.0194/0.02585) = 2.835
3 × exp(−0.0017/0.02585) = 2.805
6 × exp(−0.0263/0.02585) = 2.171
6 × exp(−0.0334/0.02585) = 1.651
3 × exp(−0.0177/0.02585) = 1.513
3 × exp(−0.0328/0.02585) = 0.8429
The other 1201 orderings add 13.42.
Z = 42.28, so F = −kT ln Z = -0.0968 eV for the cell, or -1.61 meV/atom. The mean ΔE is 0.0394 eV, so S = ln Z + ⟨ΔE⟩/kT = 3.744 + 1.524 = 5.269 k for the cell, against ln 34650 = 10.453 k for a random arrangement.

At 900 K, kT = 0.07756 eV. For F2, the 10 largest terms g exp(−ΔE/kT), with ΔE in eV for the cell of 60 atoms above its lowest ordering, and g the number of arrangements that an ordering stands for:
6 × exp(−0.0000/0.07756) = 6
6 × exp(−0.0050/0.07756) = 5.627
31.83 × exp(−0.1466/0.07756) = 4.805
6 × exp(−0.0175/0.07756) = 4.79
6 × exp(−0.0176/0.07756) = 4.783
6 × exp(−0.0194/0.07756) = 4.673
6 × exp(−0.0263/0.07756) = 4.276
14.84 × exp(−0.0970/0.07756) = 4.252
21.9 × exp(−0.1336/0.07756) = 3.913
6 × exp(−0.0334/0.07756) = 3.903
The other 1201 orderings add 496.
Z = 543, so F = −kT ln Z = -0.4884 eV for the cell, or -8.14 meV/atom. The mean ΔE is 0.1985 eV, so S = ln Z + ⟨ΔE⟩/kT = 6.297 + 2.559 = 8.856 k for the cell, against ln 34650 = 10.453 k for a random arrangement.

The lowest ordering of F2:
P1; a 6.891, b 9.692, c 11.702, α 82.2, β 78.2, γ 89.1
K 0.912 0.429 0.876
K 0.824 0.888 0.125
K 0.408 0.682 0.372
K 0.326 0.635 0.630
K 0.576 0.761 0.877
K 0.491 0.225 0.123
K 0.068 0.019 0.371
K 0.995 0.964 0.629
K 0.244 0.092 0.877
K 0.159 0.555 0.124
K 0.739 0.353 0.372
K 0.666 0.298 0.630
Ta 0.074 0.760 0.875
Ta 0.318 0.885 0.124
Ta 0.737 0.092 0.878
Ta 0.998 0.226 0.120
Nb 0.564 0.029 0.365
Nb 0.421 0.435 0.877
Nb 0.661 0.557 0.130
Nb 0.172 0.289 0.635
Ru 0.827 0.634 0.632
Ru 0.231 0.358 0.368
Ru 0.500 0.957 0.633
Ru 0.909 0.684 0.369
O 0.159 0.055 0.126
O 0.868 0.658 0.000
O 0.387 0.910 0.505
O 0.015 0.732 0.500
O 0.405 0.186 0.365
O 0.447 0.947 0.253
O 0.286 0.862 0.754
O 0.912 0.930 0.877
O 0.201 0.824 0.001
O 0.785 0.118 0.253
O 0.980 0.478 0.636
O 0.952 0.702 0.753
O 0.822 0.387 0.123
O 0.534 0.993 0.002
O 0.046 0.256 0.495
O 0.686 0.061 0.504
O 0.076 0.517 0.365
O 0.112 0.288 0.246
O 0.948 0.199 0.748
O 0.574 0.262 0.875
O 0.867 0.158 0.000
O 0.450 0.455 0.246
O 0.658 0.800 0.636
O 0.621 0.029 0.755
O 0.495 0.723 0.123
O 0.200 0.324 0.998
O 0.722 0.586 0.501
O 0.347 0.405 0.495
O 0.755 0.839 0.364
O 0.782 0.615 0.248
O 0.613 0.532 0.752
O 0.240 0.593 0.877
O 0.533 0.492 0.998
O 0.122 0.785 0.248
O 0.327 0.130 0.634
O 0.287 0.369 0.746
K has 11 or 12 O at 2.70–3.05 Å; Ta has 6 O at 1.93–2.09 Å; Nb has 6 O at 1.85–2.25 Å; Ru has 6 O at 1.83–2.04 Å.
Volume 12.63 Å³/atom. Energy +8.1 meV/atom.

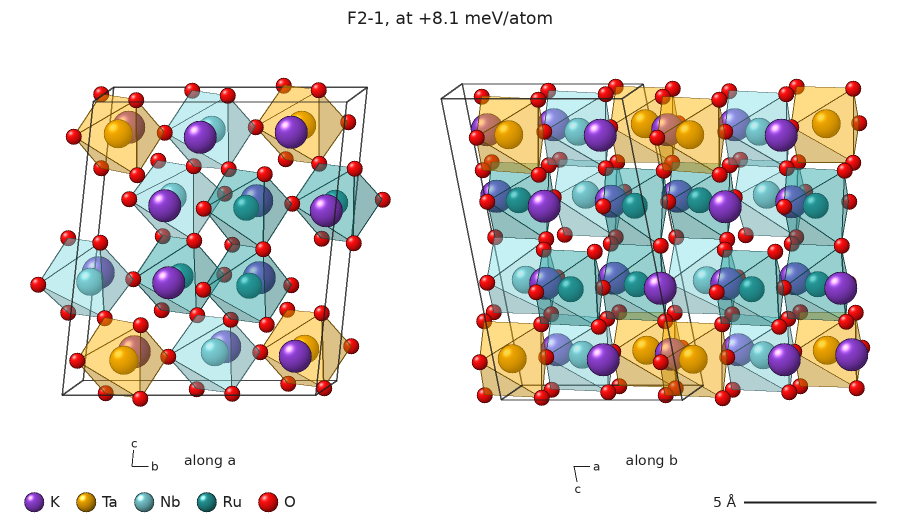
F2-1, at +8.1 meV/atom, seen along a (left) and along b (right), with its conventional cell outlined. Polyhedra are drawn round Ta, Nb and Ru, and the bonds of K are left out.

The special quasirandom structure of F2, relaxed:
P1; a 6.875, b 9.681, c 11.654, α 82.1, β 78.2, γ 89.4
K 0.911 0.429 0.879
K 0.823 0.889 0.122
K 0.403 0.682 0.371
K 0.324 0.634 0.631
K 0.575 0.758 0.880
K 0.494 0.226 0.121
K 0.070 0.021 0.371
K 0.996 0.962 0.631
K 0.244 0.095 0.879
K 0.158 0.554 0.122
K 0.745 0.349 0.370
K 0.667 0.302 0.631
Ta 0.504 0.958 0.635
Ta 0.895 0.686 0.366
Ta 0.069 0.759 0.877
Ta 0.325 0.883 0.123
Nb 0.565 0.025 0.367
Nb 0.172 0.295 0.637
Nb 0.740 0.099 0.881
Nb 0.000 0.225 0.126
Ru 0.415 0.433 0.878
Ru 0.654 0.550 0.123
Ru 0.824 0.625 0.635
Ru 0.246 0.359 0.367
O 0.160 0.056 0.122
O 0.861 0.655 0.004
O 0.379 0.918 0.500
O 0.009 0.728 0.506
O 0.415 0.188 0.362
O 0.446 0.952 0.248
O 0.279 0.864 0.754
O 0.908 0.928 0.878
O 0.197 0.823 0.003
O 0.790 0.121 0.246
O 0.988 0.472 0.637
O 0.950 0.696 0.756
O 0.826 0.389 0.122
O 0.534 0.992 0.000
O 0.060 0.256 0.494
O 0.689 0.066 0.500
O 0.081 0.513 0.363
O 0.120 0.287 0.244
O 0.951 0.199 0.747
O 0.577 0.263 0.876
O 0.871 0.161 0.997
O 0.453 0.455 0.244
O 0.655 0.795 0.639
O 0.622 0.033 0.752
O 0.492 0.721 0.125
O 0.209 0.329 0.996
O 0.712 0.576 0.505
O 0.356 0.407 0.495
O 0.741 0.846 0.362
O 0.777 0.611 0.248
O 0.617 0.529 0.757
O 0.244 0.595 0.878
O 0.535 0.492 0.001
O 0.119 0.785 0.253
O 0.327 0.138 0.637
O 0.293 0.372 0.752
K has 11 or 12 O at 2.70–3.06 Å; Ta has 6 O at 1.87–2.11 Å; Nb has 6 O at 1.86–2.11 Å; Ru has 6 O at 1.85–2.01 Å.
Volume 12.53 Å³/atom. Energy +15.0 meV/atom.

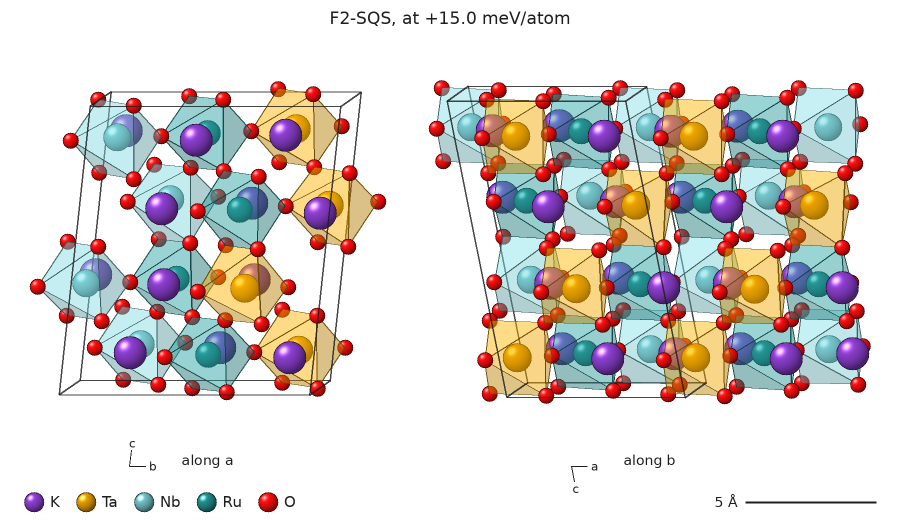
F2-SQS, at +15.0 meV/atom, seen along a (left) and along b (right), with its conventional cell outlined. Polyhedra are drawn round Ta, Nb and Ru, and the bonds of K are left out.

## Framework F3

Framework F3 was taken from state S1258. In its cell of 30 atoms, Nb, Ru and Ta share sites, which gives 90 arrangements. With the shared sites taken as alike it has space group P63/mmc, and 24 symmetry operations map the cell on itself. Symmetry leaves 27 distinct ones, and all were relaxed.

At 300 K, kT = 0.02585 eV. For F3, the 10 largest terms g exp(−ΔE/kT), with ΔE in eV for the cell of 30 atoms above its lowest ordering, and g the number of arrangements that an ordering stands for:
2 × exp(−0.0000/0.02585) = 2
4 × exp(−0.0570/0.02585) = 0.4406
4 × exp(−0.0662/0.02585) = 0.3096
2 × exp(−0.1341/0.02585) = 0.01116
2 × exp(−0.2856/0.02585) = 3.189e-05
4 × exp(−0.3617/0.02585) = 3.358e-06
4 × exp(−0.3767/0.02585) = 1.88e-06
2 × exp(−0.4591/0.02585) = 3.869e-08
4 × exp(−0.5236/0.02585) = 6.392e-09
2 × exp(−0.5306/0.02585) = 2.442e-09
The other 17 orderings add 9.291e-11.
Z = 2.761, so F = −kT ln Z = -0.0263 eV for the cell, or -0.88 meV/atom. The mean ΔE is 0.0171 eV, so S = ln Z + ⟨ΔE⟩/kT = 1.016 + 0.660 = 1.676 k for the cell, against ln 90 = 4.500 k for a random arrangement.

At 900 K, kT = 0.07756 eV. For F3, the 10 largest terms g exp(−ΔE/kT), with ΔE in eV for the cell of 30 atoms above its lowest ordering, and g the number of arrangements that an ordering stands for:
2 × exp(−0.0000/0.07756) = 2
4 × exp(−0.0570/0.07756) = 1.917
4 × exp(−0.0662/0.07756) = 1.705
2 × exp(−0.1341/0.07756) = 0.3548
2 × exp(−0.2856/0.07756) = 0.05034
4 × exp(−0.3617/0.07756) = 0.03773
4 × exp(−0.3767/0.07756) = 0.0311
2 × exp(−0.4591/0.07756) = 0.005369
4 × exp(−0.5236/0.07756) = 0.004676
2 × exp(−0.5306/0.07756) = 0.002138
The other 17 orderings add 0.003367.
Z = 6.112, so F = −kT ln Z = -0.1404 eV for the cell, or -4.68 meV/atom. The mean ΔE is 0.0520 eV, so S = ln Z + ⟨ΔE⟩/kT = 1.810 + 0.671 = 2.481 k for the cell, against ln 90 = 4.500 k for a random arrangement.

The lowest ordering of F3:
P63mc; a 5.721, b 5.721, c 14.050, α 90.0, β 90.0, γ 120.0
K 2a 0.000 0.000 0.057
K 2b 0.667 0.333 0.201
K 2b 0.333 0.667 0.407
Ta 2a 0.000 0.000 0.299
Nb 2b 0.667 0.333 0.454
Ru 2b 0.667 0.333 0.650
O 6c 0.166 0.834 0.232
O 6c 0.164 0.329 0.893
O 6c 0.480 0.520 0.064
K has 12 O at 2.67–3.17 Å; Ta has 6 O at 1.90–2.09 Å; Nb has 6 O at 1.88–2.12 Å; Ru has 6 O at 1.89–2.02 Å; Nb–Ru contacts of 2.76 Å.
Volume 13.27 Å³/atom. Energy +10.7 meV/atom.

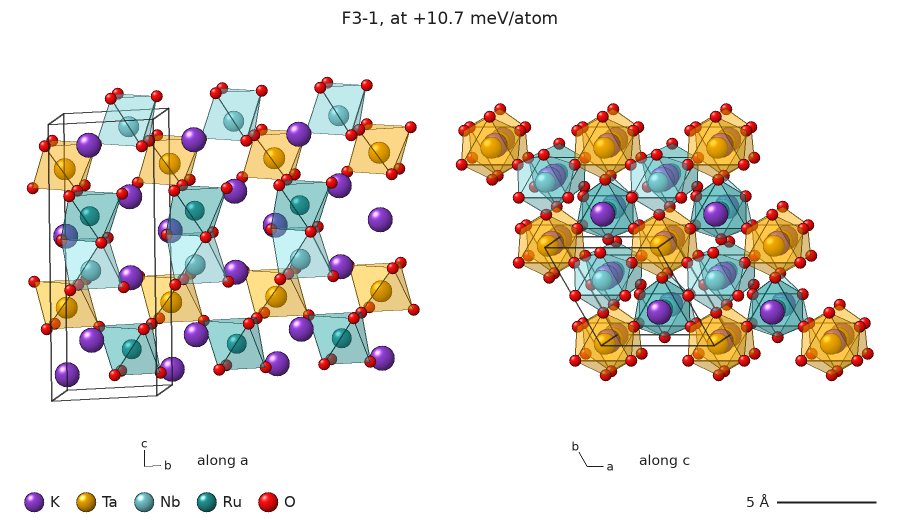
F3-1, at +10.7 meV/atom, seen along a (left) and along c (right), with its conventional cell outlined. Polyhedra are drawn round Ta, Nb and Ru, and the bonds of K are left out.

The special quasirandom structure of F3, relaxed:
P1; a 5.716, b 5.717, c 13.909, α 89.8, β 90.0, γ 60.0
K 0.003 0.999 0.938
K 0.006 0.993 0.449
K 0.667 0.672 0.796
K 0.345 0.313 0.300
K 0.334 0.338 0.590
K 0.674 0.656 0.085
Ta 0.663 0.679 0.550
Ta 0.342 0.321 0.039
Nb 0.683 0.638 0.350
Nb 0.013 0.977 0.195
Ru 0.332 0.341 0.840
Ru 0.999 0.009 0.699
O 0.668 0.174 0.767
O 0.164 0.174 0.767
O 0.164 0.678 0.769
O 0.331 0.835 0.270
O 0.838 0.835 0.270
O 0.838 0.328 0.267
O 0.168 0.162 0.106
O 0.168 0.669 0.105
O 0.675 0.161 0.106
O 0.837 0.839 0.616
O 0.837 0.331 0.614
O 0.329 0.839 0.616
O 0.044 0.480 0.933
O 0.481 0.480 0.933
O 0.481 0.043 0.933
O 0.969 0.513 0.442
O 0.522 0.513 0.442
O 0.526 0.953 0.445
K has 11 or 12 O at 2.65–3.16 Å (uncounted ones from 3.23); Ta has 6 O at 1.89–2.14 Å; Nb has 6 O at 1.89–2.08 Å; Ru has 6 O at 1.89–2.00 Å.
Volume 13.12 Å³/atom. Energy +40.1 meV/atom.

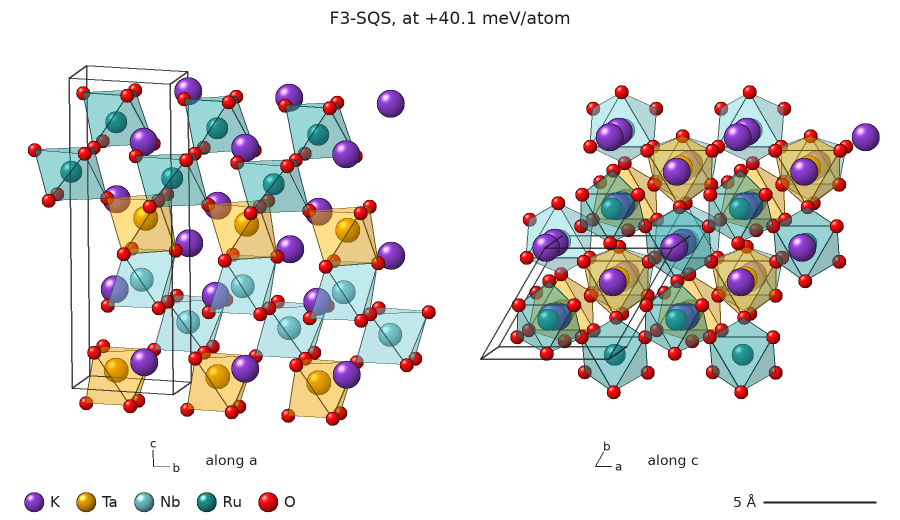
F3-SQS, at +40.1 meV/atom, seen along a (left) and along c (right), with its conventional cell outlined. Polyhedra are drawn round Ta, Nb and Ru, and the bonds of K are left out.

## Competing phases

302 phases of these elements were relaxed in the same potential. They are known or predicted structures, some with an element swapped. The lowest mixture of them with the composition K3TaNbRuO9, by shares of the atoms, with formation energies in eV per atom:
0.3333 of KNbO3 (R3m), -2.7335
0.3333 of KTaO3 (R3m), -2.9069
0.1000 of RuO2 (P42/mnm), -1.0403
0.2333 of K2RuO4 (P21/c), -1.3575
The mixture's formation energy is -2.3009 and that of the lowest state of K3TaNbRuO9 is -2.2792 eV per atom, so the crystal lies 21.7 meV/atom above the mixture at 0 K, without zero-point energy. At 0 K in this potential, K3TaNbRuO9 is unstable against decomposition into KNbO3, KTaO3, RuO2 and K2RuO4. A competing phase that the list lacks would raise that height.

Other phases, with the space group that each started in, its formation energy in eV per atom and its height in meV per atom above that mixture's plane, which isn't unique, as the mixture has fewer phases than elements:
K3Ru2O6 (R3) -1.361, 0
K2Ru3O7 (Pnma) -1.241, +1
K2TaNbO6 (P4/mmm) -2.819, +1
K4Ta3NbO12 (R-3m) -2.862, +2
K2TaNbO6 (Fm-3m) -2.817, +3
KRu4O8 (I4/m) -1.127, +14
KRu2O4 (Pc) -1.195, +33
K2RuO4 (Pnma) -1.324, +33
K3NbO4 (P-1) -2.366, +36
RuO2 (Pa-3) -0.994, +46
KRuO3 (P21/c) -1.209, +53
K3NbO4 (Pmn21) -2.346, +56
K6Ru2O9 (Pnma) -1.384, +60
K3TaO4 (P-1) -2.448, +62
KTaO3 (C2/m) -2.845, +62
K9Ta10O30 (P-1) -2.854, +64
K3Ru2O8 (R-3m) -1.216, +65
K2Ru3O8 (C2/m) -1.145, +66
K3RuO4 (P-1) -1.404, +78
KRuO3 (Pm-3m) -1.179, +83
K4Nb6O17 (Pnma) -2.748, +84
K4Nb2O7 (C2/m) -2.442, +87
K4Nb3O10 (I4/mmm) -2.512, +87
K2Ru7O18 (P-1) -1.019, +89
K3TaO4 (Pmn21) -2.421, +89
K3RuO5 (P3121) -1.320, +90
K4Ta3O10 (I4/mmm) -2.660, +93
K4RuO5 (P-1) -1.411, +93
K2Ta4O11 (R-3c) -2.993, +101
K3RuO4 (Pnma) -1.372, +110
K4RuO5 (I4) -1.385, +119
K3Ta2O7 (I4/mmm) -2.567, +122
KRu2O6 (P-1) -1.009, +132
K4Ta2O7 (C2/m) -2.522, +140
K3Nb5O14 (P31m) -2.709, +145
K3Nb7O19 (P-1) -2.771, +146
KRuO4 (I41/a) -1.040, +152
K2RuO3 (P63/m) -1.290, +154
KNb3O8 (Cmcm) -2.786, +169
KNb3O8 (Pmmn) -2.782, +172
K6Nb11O30 (Amm2) -2.722, +174
K2RuO3 (C2/m) -1.265, +179
Ru2O5 (C2/c) -0.819, +192
K5NbO5 (C2/c) -2.057, +193
K6Ta11O30 (Amm2) -2.896, +202
K5TaO5 (C2/c) -2.126, +203
K2RuO5 (P212121) -1.084, +208
K3Nb8O21 (P63/mcm) -2.761, +210
KTa3O8 (Cmcm) -2.957, +215
KNb5O13 (Pbcm) -2.797, +216
K5RuO6 (C2/m) -1.303, +216
KTa3O8 (C2/c) -2.954, +218
KTa5O13 (Pbcm) -3.021, +220
K3Ta8O21 (P63/mcm) -2.956, +231
KNb3O8 (P21/m) -2.716, +239
TaRuO4 (I41md) -2.138, +272
K3RuO3 (Cmcm) -1.286, +287
Nb2O5 (C2/c) -2.814, +299
TaNbO5 (P-1) -2.927, +310
Nb2O5 (C2/m) -2.799, +314
Ta2O5 (C2/c) -3.044, +317
Nb2O5 (C2/m) -2.796, +317
KNb14O36 (Cm) -2.735, +318
Nb2O5 (P2) -2.794, +319
Ta9NbO25 (I-4) -3.008, +328
K3NbO8 (I-42m) -1.547, +334
Ta2O5 (C2) -3.023, +338
Ta2O5 (Pmmn) -3.022, +339
Ta2O5 (P2/m) -3.015, +346
Ta12NbO33 (C2) -2.953, +362
KNb2O5 (Pc) -2.656, +362
KO (Cmce) -1.216, +380
KO (Immm) -1.215, +380
Nb12O29 (Cmcm) -2.787, +382
Nb12O29 (C2/m) -2.787, +382
KO (P-62m) -1.196, +400
KO2 (Immm) -0.905, +438
KO2 (C2/m) -0.903, +440
KO2 (I4/mmm) -0.903, +441
Ta12O29 (C2/m) -2.981, +441
K2O3 (I-43d) -0.999, +445
KO2 (P21/c) -0.894, +449
Nb5O12 (P1) -2.710, +470
Ta3O8 (Pmma) -2.772, +474
Nb3O7 (I4/mmm) -2.752, +475
RuO4 (P-43n) -0.474, +486
RuO4 (C2/c) -0.473, +486
Ta5O12 (P1) -2.913, +522
Ta3O7 (I4/mmm) -2.913, +574
KO3 (I4/mcm) -0.628, +590
KO3 (Imm2) -0.612, +605
KO4 (Immm) -0.486, +656
Nb6O13 (C2/m) -2.688, +664
K2O (Fm-3m) -1.181, +666
K2O (Pbca) -1.181, +666
K2O (Immm) -1.181, +666
K2O9 (P21/c) -0.426, +688
K2Ta15O32 (R-3) -2.881, +721
NbO2 (I41/a) -2.730, +762
NbO2 (P21/c) -2.730, +763
NbO2 (I41/a) -2.728, +764
KO8 (P1) -0.233, +774
KNb2O4 (Pbcm) -2.536, +793
KO8 (Cm) -0.214, +793
K2Nb3O6 (P-31c) -2.490, +795
NbO2 (P21/c) -2.688, +805
KO8 (C2) -0.199, +808
Ta6O13 (C2/m) -2.814, +813
O2 (C2/m) 0.000, +839
O2 (P41212) 0.001, +840
KNbO2 (P63/mmc) -2.313, +894
Ta2NbO6 (P42/mnm) -2.773, +912
TaNbO4 (I-4m2) -2.708, +929
TaO2 (I41/a) -2.818, +963
TaO2 (P21/c) -2.817, +964
TaO2 (I41/a) -2.815, +966
TaO2 (Pbca) -2.812, +970
Nb7O13 (P1) -2.618, +1007
Nb7O13 (P-1) -2.608, +1016
Nb6O11 (P-1) -2.591, +1057
KNb8O14 (Pbam) -2.611, +1062
Nb5O9 (P1) -2.587, +1095
Nb5O9 (P-1) -2.568, +1114
K3O (P-1) -0.850, +1124
K3O (P63/mcm) -0.826, +1148
Nb4O7 (P-1) -2.560, +1173
KTa8O14 (Pbam) -2.714, +1261
KNb5O8 (P4/m) -2.520, +1270
KNb4O6 (P4/mmm) -2.447, +1424
Ru (P63/mmc) 0.000, +1443
K9O2 (P21/m) -0.622, +1455
Nb2O3 (R-3) -2.508, +1515
Nb2O3 (C2/c) -2.488, +1534
Ru (Fm-3m) 0.111, +1554
K6O (P63/m) -0.488, +1647
KTa4O6 (P4/mmm) -2.502, +1684
K13O2 (P-1) -0.443, +1707
K7O (P-6m2) -0.414, +1749
Nb4O5 (P42/nmc) -2.361, +2015
Nb4O5 (Cmmm) -2.356, +2021
K (Fm-3m) 0.000, +2352
Ta4O5 (P42/nmc) -2.409, +2353
K (P63/mmc) 0.001, +2353
K (R-3m) 0.001, +2353
K (Im-3m) 0.003, +2355
NbO (Pm-3m) -2.203, +2616
TaRu5 (P-62m) -0.094, +2720
TaO (Pm-3m) -2.155, +3097
NbRu3 (Pm-3m) -0.145, +3137
NbRu3 (P63/mmc) -0.137, +3145
TaRu3 (Pm-3m) -0.190, +3309
TaRu3 (P63/mmc) -0.177, +3322
TaRu2 (Pnma) -0.279, +3905
Nb3Ru5 (Cmmm) -0.239, +3962
TaNb2Ru5 (Pbam) -0.295, +4015
Ta3Ru5 (Pbam) -0.361, +4166
Ta3Ru5 (Cmmm) -0.333, +4194
Ta3Ru4 (Pnma) -0.368, +4599
Nb6Ru7 (R-3m) -0.140, +4698
NbRu (Immm) -0.290, +4831
NbRu (Pmma) -0.274, +4847
Nb19Ru20 (P-3m1) -0.148, +4879
TaNb5Ru6 (Immm) -0.313, +4880
NbRu (P4/mmm) -0.229, +4892
NbRu (Pm-3m) -0.205, +4916
TaNb2Ru3 (Pmma) -0.324, +4942
TaNbRu2 (Fm-3m) -0.257, +5081
Ta2NbRu3 (Pmma) -0.327, +5083
Ta5NbRu6 (Immm) -0.381, +5101
TaRu (P2/m) -0.397, +5157
TaRu (Pmma) -0.377, +5177
TaRu (P4/mmm) -0.337, +5217
TaRu (Pm-3m) -0.307, +5247
Nb3Ru2 (Cmm2) -0.234, +5622
Nb3Ru2 (P4/mmm) -0.213, +5644
Ta6NbRu5 (Immm) -0.357, +5811
Ta2Nb3Ru3 (R3m) -0.321, +5936
Ta3Ru2 (P4/mmm) -0.308, +6069
Nb2Ru (P-3m1) -0.273, +6074
Ta3Ru2 (Cmm2) -0.284, +6093
Ta4NbRu3 (P4/mmm) -0.358, +6116
Ta5Ru3 (Cmmm) -0.339, +6243
TaNbRu (P3m1) -0.333, +6303
Ta3NbRu2 (Cmmm) -0.344, +6436
Ta2Ru (I4/mmm) -0.328, +6596
Nb3Ru (P4/mmm) -0.236, +6724
Nb3Ru (Pm-3n) -0.229, +6732
Nb3Ru (Fm-3m) -0.223, +6737
Ta6NbRu3 (P21/m) -0.305, +6807
TaNb2Ru (F-43m) -0.249, +6928
Nb6O (C2/m) -0.623, +7039
Ta2NbRu (P4/mmm) -0.292, +7101
Ta2NbRu (Fm-3m) -0.277, +7117
Nb4Ru (C2/m) -0.137, +7191
Nb13Ru3 (Amm2) -0.157, +7263
Ta3Ru (P4/mmm) -0.297, +7314
Ta3Ru (Fm-3m) -0.221, +7389
Nb5Ru (Cmmm) -0.165, +7408
Ta2Nb2Ru (I4/mmm) -0.240, +7434
Nb7Ru (I4/mmm) -0.131, +7749
Nb7Ru (Im-3m) -0.124, +7756
Ta4Ru (I4/m) -0.238, +7784
Ta6O (C2/m) -0.616, +7789
Ta3Nb2Ru (Imma) -0.204, +7803
Nb8Ru (I4/mmm) -0.120, +7862
Ta4NbRu (Cmmm) -0.225, +7926
Ta2Nb5Ru (Pbam) -0.146, +7950
Ta4NbRu (P4/mmm) -0.200, +7951
Ta5Ru (C2/m) -0.217, +8078
Nb11Ru (Immm) -0.086, +8100
Ta4Nb4Ru (I4/mmm) -0.157, +8210
Nb15Ru (Pm-3m) -0.065, +8274
TaNb14Ru (P4/mmm) -0.066, +8327
Ta6NbRu (I4/mmm) -0.164, +8366
Ta6Nb3Ru (P21/m) -0.118, +8466
Ta8Ru (I4/mmm) -0.142, +8610
Nb (Im-3m) 0.000, +8799
Nb (R-3m) 0.000, +8799
TaNb15 (Cmmm) 0.000, +8853
TaNb11 (Immm) 0.000, +8871
TaNb10 (C2/m) -0.001, +8877
Ta11Ru (Immm) -0.098, +8883
TaNb9 (P4/mmm) 0.000, +8886
TaNb8 (I4/mmm) 0.000, +8895
TaNb7 (I4/mmm) 0.000, +8908
TaNb6 (I4/mmm) -0.001, +8922
TaNb5 (Cmmm) -0.001, +8943
Ta2Nb9 (C2/m) -0.001, +8956
Ta3Nb13 (Amm2) 0.000, +8961
Nb (P-1) 0.166, +8966
TaNb4 (I4/m) -0.002, +8970
Ta2Nb7 (C2/m) -0.001, +8991
TaNb3 (Fm-3m) 0.002, +9018
Ta14NbRu (Cmmm) -0.074, +9024
Ta3Nb8 (C2/m) -0.001, +9035
Ta8Nb21 (I4/m) -0.001, +9037
Ta2Nb5 (C2/m) -0.003, +9044
Ta2Nb5 (I4/mmm) -0.001, +9046
Ta14Ru (P42/mnm) -0.071, +9047
Ta3Nb7 (C2/m) 0.000, +9059
Ta15Ru (Pm-3m) -0.072, +9080
TaNb2 (I4/mmm) -0.001, +9087
TaNb2 (Cmmm) -0.001, +9087
Nb (Fm-3m) 0.314, +9113
Ta4Nb7 (P-1) -0.001, +9114
Ta3Nb5 (P4/mmm) 0.000, +9124
Ta2Nb3 (C2/m) -0.004, +9142
Ta17Ru (C2/m) -0.066, +9143
Ta5Nb7 (Cmmm) -0.002, +9158
Ta3Nb4 (I4/mmm) 0.000, +9171
Ta7Nb9 (Pm-3m) 0.001, +9180
Ta4Nb5 (I4/mmm) 0.000, +9184
Ta4Nb5 (P-3m1) 0.000, +9185
Ta19Ru (P-1) -0.061, +9194
TaNb (Cmmm) 0.001, +9234
TaNb (Pm-3m) 0.001, +9234
Ta6Nb5 (C2/m) 0.000, +9272
Ta5Nb4 (Fmmm) -0.001, +9280
Ta4Nb3 (R-3m) 0.000, +9295
Ta7Nb5 (Cmmm) -0.002, +9303
Ta7Nb5 (Immm) 0.001, +9305
Ta3Nb2 (I4/mmm) 0.001, +9320
Ta8Nb5 (P-1) -0.004, +9328
Ta5Nb3 (P4/mmm) 0.000, +9341
Ta13Nb7 (Pm) -0.001, +9361
Ta2Nb (P-3m1) -0.004, +9374
Ta11Nb5 (Pm) 0.000, +9395
Ta9Nb4 (P1) -0.004, +9396
Ta7Nb3 (P21/m) 0.000, +9405
Ta5Nb2 (I4/mmm) -0.001, +9417
Ta13Nb5 (Cmmm) -0.003, +9423
Ta8Nb3 (C2/m) -0.001, +9428
Ta3Nb (Fm-3m) 0.003, +9452
Ta10Nb3 (P-1) -0.002, +9463
Ta7Nb2 (P-3m1) 0.001, +9474
Ta11Nb3 (P1) -0.001, +9479
Ta4Nb (I4/m) -0.003, +9490
Ta13Nb3 (Amm2) 0.000, +9503
Ta9Nb2 (C2/m) 0.000, +9508
Ta5Nb (Cmmm) -0.001, +9520
Ta11Nb2 (P-1) -0.002, +9531
Ta6Nb (R-3) -0.001, +9541
Ta7Nb (I4/mmm) 0.000, +9558
Ta8Nb (I4/mmm) 0.000, +9570
Ta9Nb (P21/m) -0.001, +9578
Ta10Nb (C2/m) -0.001, +9586
Ta11Nb (Cmmm) 0.000, +9593
Ta15Nb (Cmmm) 0.000, +9612
Ta (Im-3m) 0.000, +9666
Ta (P-421m) 0.008, +9674
Ta (P42/mnm) 0.008, +9674

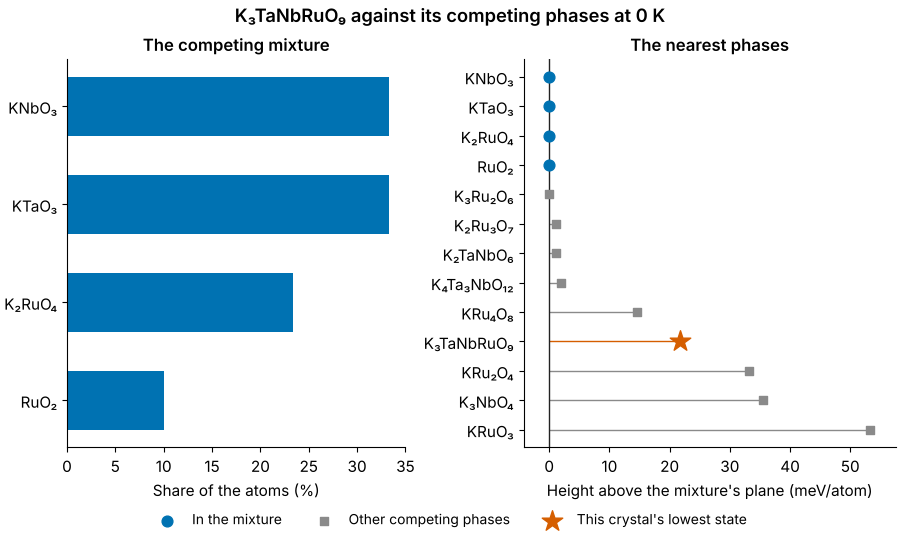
At 0 K the lowest state of K3TaNbRuO9 lies 21.7 meV/atom above the lowest mixture of the competing phases that were tried, which by shares of the atoms is 33% KNbO3, 33% KTaO3, 23% K2RuO4 and 10% RuO2. On the right, the lowest form of each nearby phase is set against a plane through the mixture's energies. With fewer phases than elements that plane isn't unique, so the other phases' heights depend on its choice.

## The polymorphs against temperature

A polymorph is one ordered structure, or one framework with all its orderings, and states of nearly the same structure count as one. Its free energy is its static energy, with the free energy of its own orderings if it has any, plus harmonic vibrations, which for a framework are interpolated between those of up to three orderings. The symmetry copies of a framework's lowest ordering don't count as entropy in it. Polymorphs don't mix: at each temperature the crystal takes the one of lowest free energy. The harmonic estimate flatters floppy frameworks, above all when hot, and knows nothing of melting. Orderings are worked out for only a few frameworks at most, so any other polymorph has no entropy of mixing, and its free energy is an upper bound.

Would K3TaNbRuO9 split into other compounds? At each temperature in K, its lowest polymorph, that polymorph's free energy in meV per atom above the products', so that it splits where this is positive, and the reaction:
0 (static): S1, +21.7; 2 K3TaNbRuO9 → 2 KNbO3 + 2 KTaO3 + RuO2 + K2RuO4
100: F1, +20.9; 2 K3TaNbRuO9 → 2 KNbO3 + 2 KTaO3 + RuO2 + K2RuO4
200: F1, +21.6; 2 K3TaNbRuO9 → 2 KNbO3 + 2 KTaO3 + RuO2 + K2RuO4
300: F1, +21.2; 2 K3TaNbRuO9 → 2 KNbO3 + 2 KTaO3 + RuO2 + K2RuO4
450: F1, +20.0; 2 K3TaNbRuO9 → 2 KNbO3 + 2 KTaO3 + RuO2 + K2RuO4
600: F1, +18.6; 2 K3TaNbRuO9 → 2 KNbO3 + 2 KTaO3 + RuO2 + K2RuO4
750: F1, +17.8; 6 K3TaNbRuO9 → 6 KNbO3 + 6 KTaO3 + 2 RuO2 + K3Ru2O6 + K3Ru2O8
900: F1, +18.5; 10 K3TaNbRuO9 → 10 KNbO3 + KRu4O8 + 10 KTaO3 + K3Ru2O6 + 2 K3Ru2O8

In this potential, at 100, 200, 300, 450 and 600 K K3TaNbRuO9 is unstable, and would split into K2RuO4, KNbO3, KTaO3 and RuO2; at 750 K it is unstable, and would split into K3Ru2O6, K3Ru2O8, KNbO3, KTaO3 and RuO2; at 900 K it is unstable, and would split into K3Ru2O6, K3Ru2O8, KNbO3, KRu4O8 and KTaO3. The products are the lowest mixture of the competing phases at each temperature, as ordered harmonic solids or ideal gases at 1 bar. There are no liquids, so a temperature at which a gas appears is rough. They form no solid solutions, which flatters a hot crystal. Nothing here says how fast it would split. Among the products at 0 K, K2RuO4 came from a known structure with an element swapped.

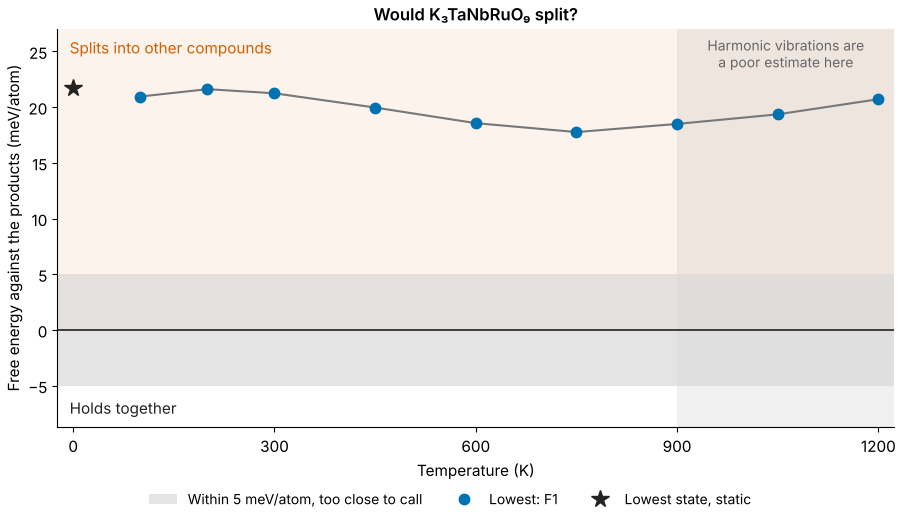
The free energy of the lowest polymorph against the lowest products at each temperature, in the learned potential with harmonic vibrations on both sides. It lies at +21.2 meV/atom at 300 K and +18.5 at 900 K. The products are K2RuO4, KNbO3, KTaO3 and RuO2 at 300 K, and K3Ru2O6, K3Ru2O8, KNbO3, KRu4O8 and KTaO3 at 900 K. By 1200 K they are K3NbO4, K3Ru2O8, KNbO3, KRu4O8 and KTaO3. They form no solid solutions, and nothing is allowed to melt.
